# Adsorption of small molecules: TiXeO3, polymorph S7

The nominal charges in TiXeO3 are Ti +4, Xe +2 and O -2.

## Set-up

The slabs are cut from polymorph S7, as DFT relaxed it. Its indices are those of the surface energies.

The adsorption energy is E = E_both − E_slab − E_molecule, which is negative where the molecule binds. It bears on how the crystal takes to air, and on its use as a sensor or a catalyst.

The face is (100), on its best cut. It is the upper side of the (100) slab, whose other side differs and isn't searched. It is in a slab of 120 atoms whose surface cell is 8.97 by 20.68 Å at 87.6°, with one molecule in it. The sites are searched in PET-MAD, an open machine-learned potential trained on r²SCAN, with the D3 dispersion correction added. In each try the molecule is turned at random, lowered at a random place until it touches, and relaxed together with 26 of the slab's atoms. Those over 4 Å under the top are held. So are the magnetic atoms and their nearest neighbours, out to 1.15 times each one's shortest distance, where PET-OMat had relaxed them, since PET-MAD has no spin. Any binding to them is therefore unsure, in either direction. Water is also started split, as OH and H. A molecule counts as split if its own bonds have changed. After each try the molecule is taken away and the face relaxed again. If that lies over 0.05 eV under the clean face, the molecule has also set off a change of the face, and E_slab is the changed face's energy. A try doesn't count if it gains over 6 eV, if it only swaps an H with the slab, or if the molecule or a piece of it ends over 4.5 Å from the slab.

## The search

PET-MAD returned −794.2160 eV for the clean slab, and the following for the molecules alone.

| Molecule | Energy (eV) | Bonds (Å) |
| --- | --- | --- |
| H₂O | −15.3019 | O–H 0.96, O–H 0.96 |
| CO₂ | −24.7570 | C–O 1.16, C–O 1.16 |
| CO | −16.0395 | O–C 1.13 |
| NH₃ | −20.7768 | N–H 1.01, N–H 1.01, N–H 1.01 |

### H₂O

The contacts are the shortest distance from each of the molecule's elements to the slab, and name the molecule's atom first. The height is its mean above the face's outermost atom.

| Started | Ended | Energy (eV) | E_slab (eV) | Adsorption energy (eV) | Its bonds (Å) | Closest contacts (Å) | Height (Å) | Face's largest move (Å) | Counts |
| --- | --- | --- | --- | --- | --- | --- | --- | --- | --- |
| split | whole | −810.5353 | −794.2160 | −1.017 | O–H 0.97, O–H 0.97 | H–O 1.99, O–Ti 2.17 | 1.15 | 0.43 | yes |
| whole | whole | −810.5342 | −794.2160 | −1.016 | O–H 0.97, O–H 0.97 | H–O 1.98, O–Ti 2.17 | 1.23 | 0.33 | yes |
| whole | whole | −810.5337 | −794.2160 | −1.016 | O–H 0.97, O–H 0.97 | H–O 2.03, O–Ti 2.17 | 1.38 | 0.13 | yes |
| split | whole | −809.9297 | −794.2160 | −0.412 | O–H 0.97, O–H 0.98 | H–O 2.12, O–O 2.89 | 1.51 | 0.38 | yes, though still falling |
| whole | whole | −809.6753 | −794.2160 | −0.157 | O–H 0.96, O–H 0.97 | H–O 2.00, O–O 2.96 | 0.52 | 0.20 | yes |
| whole | whole | −809.6753 | −794.2160 | −0.157 | O–H 0.96, O–H 0.97 | H–O 1.98, O–O 2.92 | 0.53 | 0.29 | yes |
| whole | whole | −809.6661 | −794.2160 | −0.148 | O–H 0.96, O–H 0.97 | H–O 1.93, O–O 2.89 | 0.68 | 0.39 | yes |
| whole | whole | −809.5763 | −794.2160 | −0.058 | O–H 0.96, O–H 0.96 | H–O 2.31, O–O 3.16 | 0.03 | 0.48 | yes |
| split | whole | −809.5749 | −794.2160 | −0.057 | O–H 0.96, O–H 0.96 | H–O 2.46, O–O 3.40 | 2.22 | 0.40 | yes |
| whole | whole | −809.5709 | −794.2160 | −0.053 | O–H 0.96, O–H 0.96 | H–O 2.19, O–O 3.08 | 1.78 | 0.67 | yes |
| whole | whole | −809.5673 | −794.2160 | −0.049 | O–H 0.96, O–H 0.96 | H–O 2.56, O–O 3.51 | 2.27 | 0.37 | yes |
| whole | whole | −809.5602 | −794.2160 | −0.042 | O–H 0.96, O–H 0.96 | H–Xe 3.67, O–Xe 4.15 | 2.45 | 0.56 | yes |
| whole | whole | −809.5584 | −794.2160 | −0.040 | O–H 0.96, O–H 0.96 | H–Xe 3.50, O–Xe 3.87 | 1.82 | 0.50 | yes |
| whole | whole | −809.5517 | −794.2160 | −0.034 | O–H 0.96, O–H 0.96 | O–O 3.43, H–Xe 3.68 | 2.20 | 0.34 | yes |
| split | whole | −809.5317 | −794.2160 | −0.014 | O–H 0.96, O–H 0.96 | H–Xe 3.58, O–Xe 3.90 | 2.94 | 0.40 | yes |
| split | whole | −809.5202 | −794.2160 | −0.002 | O–H 0.96, O–H 0.96 | H–Xe 3.39, O–Xe 3.74 | 2.47 | 0.34 | yes |
| whole | whole | −809.5122 | −794.2160 | 0.006 | O–H 0.96, O–H 0.96 | H–Xe 3.52, O–Xe 3.86 | 2.89 | 0.40 | yes |
| whole | whole | −809.5108 | −794.2160 | 0.007 | O–H 0.96, O–H 0.96 | H–Xe 3.53, O–Xe 3.97 | 3.09 | 0.22 | yes |
| whole | whole | −809.5053 | −794.2160 | 0.013 | O–H 0.96, O–H 0.96 | H–Xe 3.43, O–Xe 3.67 | 3.64 | 0.39 | yes |
| split | split | −808.6464 | −794.2160 | 0.872 | O–H 0.97 | H–O 1.02, O–O 1.54 | −0.46 | 0.41 | yes, though still falling |
| split | split | −808.6404 | −794.2160 | 0.878 | O–H 0.99 | H–O 0.99, O–O 1.49 | −5.59 | 5.84 | yes |
| split | split | −807.1251 | −794.2160 | 2.393 | O–H 0.97 | H–O 1.00, O–Xe 2.25 | −1.19 | 1.44 | yes |
| split | split | −806.9306 | −794.2160 | 2.587 | O–H 0.99 | H–O 1.55, O–Ti 1.93 | −2.51 | 0.76 | yes, though still falling |
| split | split | −806.6733 | −794.2160 | 2.845 | O–H 0.97 | H–O 0.99, O–Xe 2.36 | 0.47 | 0.43 | yes, though still falling |
| split | split | −805.5562 | −794.2160 | 3.962 | O–H 0.98 | O–O 1.45, H–Ti 1.74 | 0.90 | 0.26 | yes |
| split | split | −805.3314 | −794.2160 | 4.187 | O–H 0.99 | O–O 1.52, H–Xe 1.78 | −2.68 | 1.37 | yes |
| split | split | −804.3899 | −794.2160 | 5.128 | O–H 1.01 | H–Xe 1.64, O–Xe 2.54 | −1.75 | 0.76 | yes, though still falling |
| split | split | −804.0232 | −794.2160 | 5.495 | O–H 0.97 | H–Xe 1.63, O–Xe 2.35 | 0.19 | 0.38 | yes, though still falling |

### CO₂

| Started | Ended | Energy (eV) | E_slab (eV) | Adsorption energy (eV) | Its bonds (Å) | Closest contacts (Å) | Height (Å) | Face's largest move (Å) | Counts |
| --- | --- | --- | --- | --- | --- | --- | --- | --- | --- |
| whole | whole | −819.6148 | −794.2160 | −0.642 | C–O 1.15, C–O 1.17 | O–Ti 2.36, C–O 2.75 | 1.93 | 0.11 | yes |
| whole | whole | −819.6101 | −794.2160 | −0.637 | C–O 1.15, C–O 1.17 | O–Ti 2.38, C–O 2.73 | 1.75 | 0.39 | yes |
| whole | whole | −819.4783 | −794.2160 | −0.505 | C–O 1.15, C–O 1.17 | O–Ti 2.46, C–O 2.92 | 2.02 | 0.33 | yes, though still falling |
| whole | whole | −819.2638 | −794.2160 | −0.291 | C–O 1.16, C–O 1.16 | C–O 2.96, O–O 3.10 | 2.02 | 0.53 | yes |
| whole | whole | −819.2085 | −794.2160 | −0.235 | C–O 1.16, C–O 1.16 | O–O 3.61, C–Xe 3.84 | 0.61 | 0.31 | yes |
| whole | whole | −819.1984 | −794.2160 | −0.225 | C–O 1.16, C–O 1.16 | O–O 3.44, C–O 3.76 | 0.68 | 0.55 | yes |
| whole | whole | −819.1916 | −794.2160 | −0.219 | C–O 1.16, C–O 1.16 | O–O 3.28, C–Xe 3.79 | 2.33 | 0.36 | yes |
| whole | whole | −819.1767 | −794.2160 | −0.204 | C–O 1.16, C–O 1.16 | C–Xe 3.85, O–Xe 3.87 | 3.23 | 0.17 | yes |
| whole | whole | −819.1655 | −794.2160 | −0.192 | C–O 1.16, C–O 1.16 | O–O 3.22, C–Xe 3.78 | 2.77 | 0.37 | yes |
| whole | whole | −819.1579 | −794.2160 | −0.185 | C–O 1.16, C–O 1.16 | C–Xe 3.77, O–Xe 3.92 | 0.88 | 0.31 | yes |
| whole | whole | −819.1513 | −794.2160 | −0.178 | C–O 1.16, C–O 1.16 | C–Xe 3.89, O–Xe 3.94 | 2.16 | 0.46 | yes |
| whole | whole | −819.1512 | −794.2160 | −0.178 | C–O 1.16, C–O 1.16 | O–Xe 3.81, C–Xe 3.86 | 2.88 | 0.36 | yes |
| whole | whole | −819.1464 | −794.2160 | −0.173 | C–O 1.16, C–O 1.16 | C–Xe 3.72, O–Xe 3.85 | 3.36 | 0.40 | yes |
| whole | whole | −819.1335 | −794.2160 | −0.160 | C–O 1.16, C–O 1.16 | C–Xe 3.73, O–Xe 3.81 | 2.09 | 0.70 | yes |

### CO

| Started | Ended | Energy (eV) | E_slab (eV) | Adsorption energy (eV) | Its bonds (Å) | Closest contacts (Å) | Height (Å) | Face's largest move (Å) | Counts |
| --- | --- | --- | --- | --- | --- | --- | --- | --- | --- |
| whole | whole | −810.7377 | −794.2160 | −0.482 | O–C 1.12 | C–Ti 2.38, O–O 3.44 | 1.91 | 0.46 | yes |
| whole | whole | −810.4848 | −794.2160 | −0.229 | O–C 1.13 | O–Ti 2.78, C–O 3.17 | 1.96 | 0.30 | yes |
| whole | whole | −810.3937 | −794.2160 | −0.138 | O–C 1.12 | O–Xe 4.39, C–Xe 5.41 | 4.81 | 0.29 | yes |
| whole | whole | −810.3622 | −794.2160 | −0.107 | O–C 1.13 | C–O 3.18, O–O 3.47 | 0.93 | 0.37 | yes |
| whole | whole | −810.3546 | −794.2160 | −0.099 | O–C 1.13 | C–O 3.19, O–O 3.25 | 2.24 | 0.48 | yes |
| whole | whole | −810.3400 | −794.2160 | −0.084 | O–C 1.13 | C–Xe 3.85, O–Xe 3.91 | 2.16 | 0.41 | yes |
| whole | whole | −810.3319 | −794.2160 | −0.076 | O–C 1.13 | C–O 3.51, O–Xe 3.90 | 0.79 | 0.44 | yes |
| whole | whole | −810.3310 | −794.2160 | −0.076 | O–C 1.13 | C–O 3.26, O–O 3.52 | 0.78 | 0.37 | yes |
| whole | whole | −810.3288 | −794.2160 | −0.073 | O–C 1.13 | O–O 3.64, C–Xe 3.92 | 2.46 | 0.33 | yes |
| whole | whole | −810.3272 | −794.2160 | −0.072 | O–C 1.13 | O–Xe 3.95, C–Xe 4.27 | 3.29 | 0.13 | yes |
| whole | whole | −810.3157 | −794.2160 | −0.060 | O–C 1.13 | C–Xe 4.07, O–Xe 4.07 | 3.17 | 0.32 | yes |
| whole | whole | −810.3070 | −794.2160 | −0.051 | O–C 1.13 | O–Xe 3.85, C–Xe 4.15 | 0.73 | 0.24 | yes |
| whole | whole | −810.2997 | −794.2160 | −0.044 | O–C 1.12 | O–Xe 3.86, C–Xe 4.31 | 2.33 | 0.66 | yes |
| whole | whole | −810.2955 | −794.2160 | −0.040 | O–C 1.12 | O–O 3.84, C–Xe 4.39 | 3.33 | 0.37 | yes |

### NH₃

| Started | Ended | Energy (eV) | E_slab (eV) | Adsorption energy (eV) | Its bonds (Å) | Closest contacts (Å) | Height (Å) | Face's largest move (Å) | Counts |
| --- | --- | --- | --- | --- | --- | --- | --- | --- | --- |
| whole | whole | −816.2072 | −794.2160 | −1.214 | N–H 1.01, N–H 1.01, N–H 1.01 | N–Ti 2.22, H–O 2.35 | 1.73 | 0.17 | yes |
| whole | whole | −815.2186 | −794.2160 | −0.226 | N–H 1.01, N–H 1.01, N–H 1.01 | N–O 2.28, H–O 2.44 | 1.76 | 0.39 | yes |
| whole | whole | −815.2184 | −794.2160 | −0.226 | N–H 1.00, N–H 1.01, N–H 1.01 | N–O 2.33, H–O 2.48 | 1.75 | 0.41 | yes |
| whole | whole | −815.1696 | −794.2160 | −0.177 | N–H 1.01, N–H 1.01, N–H 1.01 | H–O 2.23, N–O 3.14 | 1.90 | 0.18 | yes |
| whole | whole | −815.1067 | −794.2160 | −0.114 | N–H 1.01, N–H 1.01, N–H 1.01 | H–O 2.30, N–O 3.29 | 2.30 | 0.70 | yes |
| whole | whole | −815.1018 | −794.2160 | −0.109 | N–H 1.01, N–H 1.01, N–H 1.01 | H–O 2.46, N–O 3.43 | 0.78 | 0.58 | yes |
| whole | whole | −815.0929 | −794.2160 | −0.100 | N–H 1.01, N–H 1.01, N–H 1.01 | H–O 2.48, N–O 3.44 | 0.79 | 0.25 | yes |
| whole | whole | −815.0855 | −794.2160 | −0.093 | N–H 1.01, N–H 1.01, N–H 1.01 | H–O 2.62, N–O 3.58 | 0.53 | 0.31 | yes |
| whole | whole | −815.0852 | −794.2160 | −0.092 | N–H 1.01, N–H 1.01, N–H 1.01 | H–O 2.53, N–O 3.44 | 1.10 | 0.36 | yes |
| whole | whole | −815.0673 | −794.2160 | −0.075 | N–H 1.01, N–H 1.01, N–H 1.01 | H–Xe 3.31, N–Xe 4.23 | 2.42 | 0.54 | yes |
| whole | whole | −815.0564 | −794.2160 | −0.064 | N–H 1.01, N–H 1.01, N–H 1.01 | H–Xe 3.88, N–Xe 4.38 | 2.63 | 0.47 | yes |
| whole | whole | −815.0452 | −794.2160 | −0.052 | N–H 1.01, N–H 1.01, N–H 1.01 | H–Xe 3.40, N–Xe 3.93 | 4.00 | 0.29 | yes |
| whole | whole | −815.0421 | −794.2160 | −0.049 | N–H 1.01, N–H 1.01, N–H 1.01 | H–Xe 3.55, N–Xe 3.91 | 3.12 | 0.42 | yes |
| whole | whole | −815.0336 | −794.2160 | −0.041 | N–H 1.01, N–H 1.01, N–H 1.01 | H–Xe 3.42, N–Xe 3.77 | 3.10 | 0.34 | yes |

For the most strongly bound try, NH₃, E = −816.2072 − (−794.2160) − (−20.7768) = −1.214 eV. The whole search took 17 minutes on a machine with 60 CPU cores.

## Result

| Molecule | PET-MAD (eV) | Closest contacts (Å) |
| --- | --- | --- |
| NH₃ | −1.21 | N–Ti 2.22, H–O 2.35 |
| H₂O | −1.02 | H–O 1.99, O–Ti 2.17 |
| CO₂ | −0.64 | O–Ti 2.36, C–O 2.75 |
| CO | −0.48 | C–Ti 2.38, O–O 3.44 |
| H₂O, split | 0.87 or lower | H–O 1.02, O–O 1.54 |

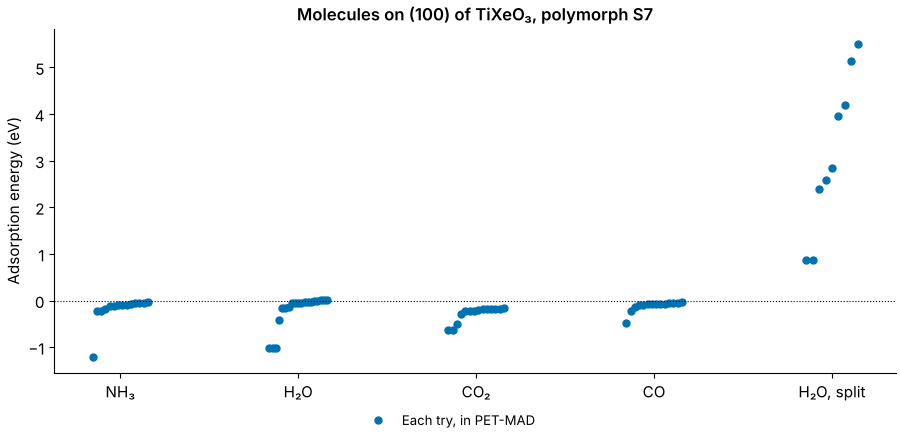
The adsorption energy at the end of each try that counts. Below zero the molecule is bound.

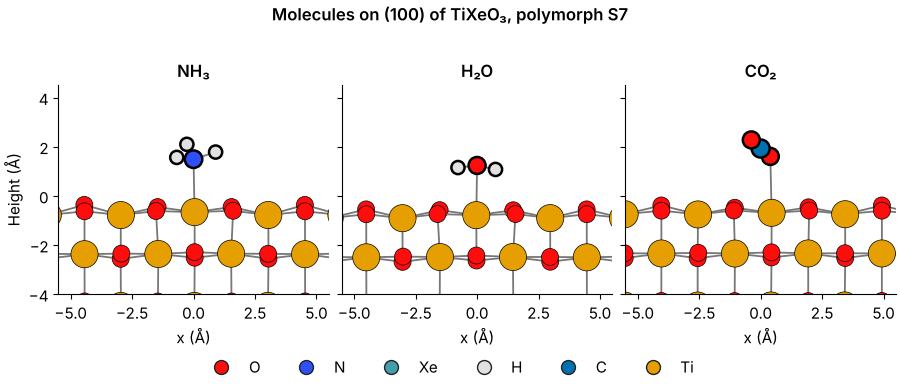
The geometries of the most strongly bound molecules in PET-MAD, seen along y, with a slice of the slab 7.2 Å deep. The molecule's atoms have heavy outlines and are drawn in front, and heights are from the face's outermost atom, which can lie outside the slice.

## Limits

These are static energies at 0 K for one molecule in each cell, with no zero-point energy or entropy. No barrier to splitting was calculated, and a search from random starts can miss the lowest site. Molecules with a spin, such as O₂, were left out, as PET-MAD has none. CO₂ was only started straight, and its lowest try stayed nearly so. Bent and bonded to the face, it might bind far more strongly. The lowest try of H₂O, split hadn't finished relaxing, so its energy is an upper bound in PET-MAD. No try has a value in DFT, so these have no error bar.

## Warnings and later runs

These are from the report's output for this calculation, and apply here too.

PET-MAD usually overbinds CO₂. On other faces, DFT bound it more weakly in 95% of 257 checks, by a median of 0.15 eV, or 28%.
